# Thermoelectric transport: Al2ZnW3O13, polymorph F2

The bands are VASP's, in r²SCAN, with a Hubbard U where the polymorph has one.

The nominal charges in Al2ZnW3O13 are Al +3, Zn +2, W +6 and O -2.

## Thermoelectric transport in Al2ZnW3O13 (F2)

The values are those of state F2-1, which stands for the polymorph. The bands, and any rates of scattering, are those of the calculation of the carriers.

### From the bands alone

The Seebeck coefficient S is the mean entropy that a carrier takes with it, over its charge. It depends on how the time between collisions changes with energy, and not on its size, so with few carriers, all of one kind, the bands nearly settle it. Rigid bands are filled to each doping. Two simple models show how much it hangs on the scattering: one time for all carriers, and a rate in proportion to the density of states, as sound waves give. σ/τ is the conductivity for each second of that one time. A mean S is tr(σS)/tr σ, in which each direction counts by its conductivity, so off-diagonal terms can put it outside the three entries shown. The second model's rate can turn the sign of S, which is that model's doing and no prediction. Where heat excites about as many carriers as the doping gives, electrons and holes cancel in S, which then hangs on the gap and on the ratio of their times.

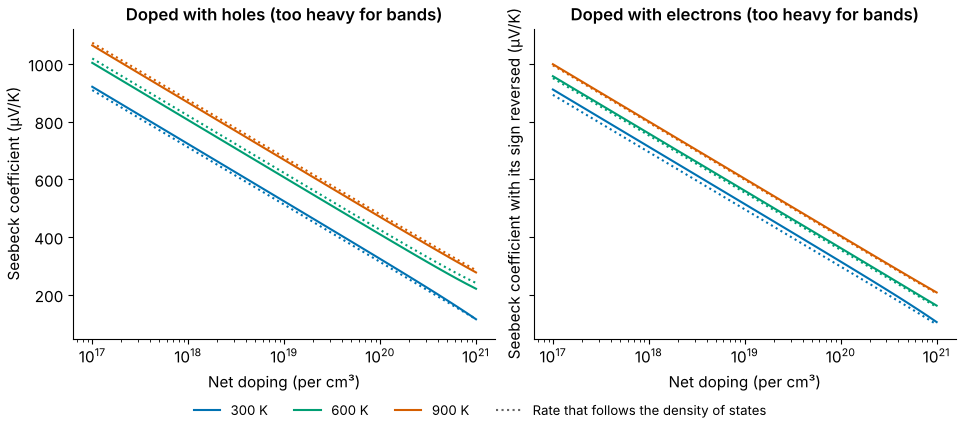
The Seebeck coefficient of Al2ZnW3O13 (F2) from its bands alone, for grains side by side. Solid lines give every carrier the same time between collisions, and dotted ones a rate of scattering in proportion to the density of states. Where the carriers are too heavy for bands, the values are only formal.

With holes, which are too heavy for band transport, so that these are formal values, BoltzTraP2's sums give the following, with S in μV/K:

| T (K) | Net doping per cm³ | Fermi level into the band (eV) | S xx | S yy | S zz | Mean S | Mean S in the second model | σ/τ (S/(m s)) |
| --- | --- | --- | --- | --- | --- | --- | --- | --- |
| 300 | 10¹⁷ | −0.249 | +921 | +921 | +925 | +921 | +909 | 8.29×10¹³ |
| 300 | 3×10¹⁷ | −0.221 | +826 | +826 | +830 | +826 | +814 | 2.49×10¹⁴ |
| 300 | 10¹⁸ | −0.190 | +723 | +722 | +727 | +722 | +711 | 8.29×10¹⁴ |
| 300 | 3×10¹⁸ | −0.161 | +628 | +628 | +632 | +627 | +616 | 2.48×10¹⁵ |
| 300 | 10¹⁹ | −0.130 | +524 | +524 | +528 | +524 | +512 | 8.27×10¹⁵ |
| 300 | 3×10¹⁹ | −0.101 | +429 | +429 | +433 | +429 | +417 | 2.47×10¹⁶ |
| 300 | 10²⁰ | −0.070 | +325 | +324 | +329 | +324 | +314 | 8.07×10¹⁶ |
| 300 | 3×10²⁰ | −0.040 | +228 | +227 | +231 | +227 | +219 | 2.29×10¹⁷ |
| 300 | 10²¹ | −0.003 | +115 | +114 | +119 | +115 | +115 | 6.21×10¹⁷ |
| 600 | 10¹⁷ | −0.529 | +1001 | +1000 | +1011 | +1003 | +1019 | 5.00×10¹³ |
| 600 | 3×10¹⁷ | −0.472 | +907 | +905 | +916 | +909 | +924 | 1.50×10¹⁴ |
| 600 | 10¹⁸ | −0.410 | +803 | +801 | +813 | +805 | +820 | 5.00×10¹⁴ |
| 600 | 3×10¹⁸ | −0.353 | +708 | +707 | +718 | +710 | +726 | 1.50×10¹⁵ |
| 600 | 10¹⁹ | −0.291 | +605 | +603 | +614 | +607 | +622 | 4.99×10¹⁵ |
| 600 | 3×10¹⁹ | −0.234 | +510 | +508 | +520 | +512 | +528 | 1.49×10¹⁶ |
| 600 | 10²⁰ | −0.171 | +407 | +405 | +417 | +409 | +425 | 4.94×10¹⁶ |
| 600 | 3×10²⁰ | −0.112 | +314 | +312 | +324 | +316 | +333 | 1.44×10¹⁷ |
| 600 | 10²¹ | −0.042 | +218 | +215 | +229 | +221 | +241 | 4.43×10¹⁷ |
| 900 | 10¹⁷ | −0.820 | +1061 | +1057 | +1073 | +1064 | +1073 | 4.60×10¹³ |
| 900 | 3×10¹⁷ | −0.734 | +966 | +962 | +978 | +969 | +978 | 1.38×10¹⁴ |
| 900 | 10¹⁸ | −0.641 | +863 | +858 | +874 | +865 | +875 | 4.60×10¹⁴ |
| 900 | 3×10¹⁸ | −0.556 | +768 | +764 | +780 | +771 | +780 | 1.38×10¹⁵ |
| 900 | 10¹⁹ | −0.462 | +664 | +660 | +676 | +667 | +676 | 4.60×10¹⁵ |
| 900 | 3×10¹⁹ | −0.377 | +570 | +565 | +582 | +573 | +582 | 1.38×10¹⁶ |
| 900 | 10²⁰ | −0.283 | +466 | +462 | +478 | +469 | +478 | 4.58×10¹⁶ |
| 900 | 3×10²⁰ | −0.195 | +373 | +369 | +385 | +376 | +385 | 1.36×10¹⁷ |
| 900 | 10²¹ | −0.093 | +274 | +270 | +286 | +277 | +285 | 4.46×10¹⁷ |

With four different tenths of the k-points left out of the fit, the mean S at 300 K and 10¹⁹ holes per cm³ is +523.3, +523.3, +522.9 and +523.3.

With electrons, which are too heavy for band transport, so that these are formal values, BoltzTraP2's sums give the following, with S in μV/K:

| T (K) | Net doping per cm³ | Fermi level into the band (eV) | S xx | S yy | S zz | Mean S | Mean S in the second model | σ/τ (S/(m s)) |
| --- | --- | --- | --- | --- | --- | --- | --- | --- |
| 300 | 10¹⁷ | −0.238 | −902 | −913 | −936 | −911 | −893 | 1.74×10¹⁴ |
| 300 | 3×10¹⁷ | −0.210 | −808 | −818 | −841 | −816 | −798 | 5.21×10¹⁴ |
| 300 | 10¹⁸ | −0.179 | −704 | −714 | −738 | −713 | −694 | 1.74×10¹⁵ |
| 300 | 3×10¹⁸ | −0.150 | −609 | −620 | −643 | −618 | −599 | 5.21×10¹⁵ |
| 300 | 10¹⁹ | −0.119 | −505 | −516 | −539 | −514 | −496 | 1.73×10¹⁶ |
| 300 | 3×10¹⁹ | −0.090 | −411 | −421 | −445 | −419 | −401 | 5.17×10¹⁶ |
| 300 | 10²⁰ | −0.058 | −306 | −316 | −342 | −315 | −297 | 1.69×10¹⁷ |
| 300 | 3×10²⁰ | −0.028 | −209 | −219 | −249 | −218 | −203 | 4.80×10¹⁷ |
| 300 | 10²¹ | +0.010 | −97 | −105 | −150 | −105 | −97 | 1.31×10¹⁸ |
| 600 | 10¹⁷ | −0.516 | −957 | −951 | −1023 | −957 | −950 | 9.31×10¹³ |
| 600 | 3×10¹⁷ | −0.459 | −862 | −856 | −928 | −862 | −856 | 2.79×10¹⁴ |
| 600 | 10¹⁸ | −0.397 | −758 | −753 | −824 | −759 | −752 | 9.31×10¹⁴ |
| 600 | 3×10¹⁸ | −0.340 | −663 | −658 | −730 | −664 | −657 | 2.79×10¹⁵ |
| 600 | 10¹⁹ | −0.277 | −560 | −554 | −626 | −560 | −554 | 9.29×10¹⁵ |
| 600 | 3×10¹⁹ | −0.220 | −465 | −459 | −532 | −466 | −459 | 2.78×10¹⁶ |
| 600 | 10²⁰ | −0.157 | −361 | −355 | −428 | −362 | −355 | 9.14×10¹⁶ |
| 600 | 3×10²⁰ | −0.098 | −267 | −259 | −335 | −266 | −260 | 2.64×10¹⁷ |
| 600 | 10²¹ | −0.027 | −164 | −153 | −236 | −162 | −158 | 7.68×10¹⁷ |
| 900 | 10¹⁷ | −0.806 | −1003 | −986 | −1059 | −999 | −995 | 6.56×10¹³ |
| 900 | 3×10¹⁷ | −0.720 | −908 | −891 | −964 | −904 | −900 | 1.97×10¹⁴ |
| 900 | 10¹⁸ | −0.627 | −804 | −787 | −861 | −800 | −796 | 6.56×10¹⁴ |
| 900 | 3×10¹⁸ | −0.542 | −710 | −693 | −766 | −706 | −702 | 1.97×10¹⁵ |
| 900 | 10¹⁹ | −0.448 | −606 | −589 | −662 | −602 | −598 | 6.55×10¹⁵ |
| 900 | 3×10¹⁹ | −0.363 | −511 | −494 | −568 | −507 | −503 | 1.96×10¹⁶ |
| 900 | 10²⁰ | −0.269 | −408 | −390 | −464 | −404 | −400 | 6.48×10¹⁶ |
| 900 | 3×10²⁰ | −0.181 | −314 | −296 | −369 | −309 | −306 | 1.90×10¹⁷ |
| 900 | 10²¹ | −0.079 | −213 | −192 | −266 | −208 | −205 | 5.80×10¹⁷ |

With four different tenths of the k-points left out of the fit, the mean S at 300 K and 10¹⁹ electrons per cm³ is −513.8, −514.1, −514.0 and −514.1.

### Limits

The error bar on a Seebeck coefficient from the bands alone is its largest change when a tenth of the k-points is left out of the fit. That covers the sampling alone, and not the functional or the model. Spin–orbit coupling is left out of F2-1, though heavy elements make up much of a band edge in the run that relaxed the cell, so that side's mass is uncertain. No power factor is given for holes. The holes' conductivity mass is over 3 electron masses, so they would go only about an atomic spacing between collisions, and band transport doesn't describe them. No power factor is given for electrons. The electrons' conductivity mass is over 3 electron masses, so they would go only about an atomic spacing between collisions, and band transport doesn't describe them. The holes are so heavy that they may hop, and the Seebeck coefficient of a band then doesn't apply. The electrons are so heavy that they may hop, and the Seebeck coefficient of a band then doesn't apply. The bands are taken as rigid, and as they are at 0 K. Whether the crystal can be doped so far, or survives these temperatures, isn't decided here.
